# Raman spectrum: K3RbV8Ag3AuO24, polymorph F1

The nominal charges in K3RbV8Ag3AuO24 are K +1, Rb +1, V +5, Ag +1, Au +1 and O -2.

Polymorph F1 of K3RbV8Ag3AuO24 has several orderings, and each that is calculated stands for those nearest to it. At 300 K, ordering F1-1 (C2) stands for 91% of the polymorph. Orderings that stand for the other 9% weren't taken further.

## The Raman tensors

A vibration scatters light if it changes the polarisability. The modes are from r²SCAN+rVV10. Third-order perturbation theory in r²SCAN, in our DFT code, gives how a shift of each atom changes the cell's polarisability. It bounds its own error by the change between its k-meshes and by a sum rule.

It returned these slopes of the polarisability in Å², for a shift of each atom along each axis, and 0.927 Å² as the bound on any one's error. They were then made to sum to zero over the atoms, and averaged over the symmetry.

| Atom | Shift | xx | yy | zz | yz | xz | xy |
| --- | --- | --- | --- | --- | --- | --- | --- |
| O1 | x | -0.0886 | -0.8881 | 0.0854 | 3.7977 | -0.3739 | -2.8735 |
| O1 | y | -1.9934 | -0.3505 | 2.2258 | -0.0964 | 4.6400 | 5.0489 |
| O1 | z | -3.7351 | 0.7061 | 1.5904 | 0.5603 | 5.2902 | 11.8211 |
| O2 | x | 1.2648 | 1.6051 | -0.7978 | -3.8444 | 0.0921 | 1.3170 |
| O2 | y | 0.1590 | -2.5595 | 2.4047 | 2.2113 | -1.7344 | -2.1347 |
| O2 | z | 0.8948 | -2.5056 | 5.9275 | 1.2858 | -0.9779 | -7.1645 |
| O3 | x | -1.2648 | -1.6051 | 0.7978 | -3.8444 | -0.0921 | 1.3170 |
| O3 | y | 0.1590 | -2.5595 | 2.4047 | -2.2113 | -1.7344 | 2.1347 |
| O3 | z | -0.8948 | 2.5056 | -5.9275 | 1.2858 | 0.9779 | -7.1645 |
| O4 | x | 1.1427 | 2.5824 | 1.4010 | 2.8838 | 1.1117 | -1.6803 |
| O4 | y | -0.8558 | -1.3469 | 3.6788 | 0.1487 | 5.3136 | -2.4465 |
| O4 | z | -0.2520 | -0.4125 | -6.9031 | 0.3316 | -7.0532 | 6.6451 |
| O5 | x | 33.4672 | 22.1080 | 14.7001 | 3.3048 | 3.6411 | -4.5326 |
| O5 | y | -9.7898 | -2.5375 | -1.0665 | 0.4753 | 0.8466 | 7.8531 |
| O5 | z | 1.3024 | 3.2075 | 2.8645 | 0.1926 | 4.7651 | 1.7783 |
| O6 | x | -30.5588 | -13.7558 | -16.5098 | -2.0032 | -9.9183 | 0.0367 |
| O6 | y | 2.2839 | 2.0892 | 3.5302 | 0.1244 | 0.5616 | -3.9850 |
| O6 | z | -10.6220 | -3.3559 | -8.6166 | 1.4552 | -10.3002 | -1.0588 |
| O7 | x | 30.5588 | 13.7558 | 16.5098 | -2.0032 | 9.9183 | 0.0367 |
| O7 | y | 2.2839 | 2.0892 | 3.5302 | -0.1244 | 0.5616 | 3.9850 |
| O7 | z | 10.6220 | 3.3559 | 8.6166 | 1.4552 | 10.3002 | -1.0588 |
| O8 | x | -38.6166 | -20.5716 | -19.7203 | 2.9344 | -9.8711 | -6.2985 |
| O8 | y | -9.0721 | -4.4779 | -3.2460 | 0.5172 | -0.0319 | -6.6519 |
| O8 | z | -7.9341 | -3.4463 | -11.7047 | -0.3052 | -10.1630 | 2.8518 |
| O9 | x | 12.7884 | 10.9287 | 6.6072 | 0.5425 | 1.9609 | 8.4617 |
| O9 | y | 22.9521 | 31.0018 | 14.4431 | 2.6371 | 4.2426 | 13.2123 |
| O9 | z | 3.5972 | 3.2240 | 5.6956 | 3.1950 | 3.1046 | 1.7931 |
| O10 | x | -8.7555 | -2.9612 | -4.6869 | -0.0235 | -0.9820 | -5.5130 |
| O10 | y | -13.5895 | -14.0539 | -12.4943 | 0.2420 | -2.2542 | 1.1655 |
| O10 | z | -2.4533 | -0.7058 | -3.1897 | -2.2379 | -2.2028 | -0.7235 |
| O11 | x | 8.7555 | 2.9612 | 4.6869 | -0.0235 | 0.9820 | -5.5130 |
| O11 | y | -13.5895 | -14.0539 | -12.4943 | -0.2420 | -2.2542 | -1.1655 |
| O11 | z | 2.4533 | 0.7058 | 3.1897 | -2.2379 | 2.2028 | -0.7235 |
| O12 | x | -16.8402 | -13.6003 | -8.6838 | 0.1112 | -0.4275 | 9.5218 |
| O12 | y | 22.4251 | 31.1849 | 11.5403 | -2.0250 | 1.6819 | -14.8306 |
| O12 | z | -1.7217 | -1.1952 | -4.3038 | 2.6530 | -3.3775 | 0.8555 |
| O13 | x | -1.1427 | -2.5824 | -1.4010 | 2.8838 | -1.1117 | -1.6803 |
| O13 | y | -0.8558 | -1.3469 | 3.6788 | -0.1487 | 5.3136 | 2.4465 |
| O13 | z | 0.2520 | 0.4125 | 6.9031 | 0.3316 | 7.0532 | 6.6451 |
| O14 | x | 0.0644 | 0.6903 | 0.4207 | -3.7773 | 0.9486 | 3.3125 |
| O14 | y | 1.0896 | 0.3118 | -3.2059 | 0.8705 | -5.4835 | -5.0896 |
| O14 | z | 1.9475 | -0.0289 | -4.6920 | 0.7274 | -7.3630 | -11.5228 |
| O15 | x | 16.8402 | 13.6003 | 8.6838 | 0.1112 | 0.4275 | 9.5218 |
| O15 | y | 22.4251 | 31.1849 | 11.5403 | 2.0250 | 1.6819 | 14.8306 |
| O15 | z | 1.7217 | 1.1952 | 4.3038 | 2.6530 | 3.3775 | 0.8555 |
| O16 | x | -13.8371 | -11.9712 | -7.3493 | -0.1270 | -1.4007 | -8.5028 |
| O16 | y | -22.3805 | -30.8027 | -13.3178 | -2.1749 | -3.4087 | -12.7050 |
| O16 | z | -2.9523 | -2.5065 | -5.1386 | -2.8208 | -2.9367 | -1.4065 |
| O17 | x | 38.6166 | 20.5716 | 19.7203 | 2.9344 | 9.8711 | -6.2985 |
| O17 | y | -9.0721 | -4.4779 | -3.2460 | -0.5172 | -0.0319 | 6.6519 |
| O17 | z | 7.9341 | 3.4463 | 11.7047 | -0.3052 | 10.1630 | 2.8518 |
| O18 | x | -36.3104 | -20.5691 | -17.0694 | -2.2736 | -7.4709 | 5.6100 |
| O18 | y | 8.6560 | 3.9704 | 2.7918 | 0.2401 | 0.3258 | -6.6724 |
| O18 | z | -7.2146 | -3.5187 | -9.5854 | 0.3704 | -8.6344 | -2.7094 |
| O19 | x | -0.0644 | -0.6903 | -0.4207 | -3.7773 | -0.9486 | 3.3125 |
| O19 | y | 1.0896 | 0.3118 | -3.2059 | -0.8705 | -5.4835 | 5.0896 |
| O19 | z | -1.9475 | 0.0289 | 4.6920 | 0.7274 | 7.3630 | -11.5228 |
| O20 | x | 0.0886 | 0.8881 | -0.0854 | 3.7977 | 0.3739 | -2.8735 |
| O20 | y | -1.9934 | -0.3505 | 2.2258 | 0.0964 | 4.6400 | -5.0489 |
| O20 | z | 3.7351 | -0.7061 | -1.5904 | 0.5603 | -5.2902 | 11.8211 |
| O21 | x | -33.4672 | -22.1080 | -14.7001 | 3.3048 | -3.6411 | -4.5326 |
| O21 | y | -9.7898 | -2.5375 | -1.0665 | -0.4753 | 0.8466 | -7.8531 |
| O21 | z | -1.3024 | -3.2075 | -2.8645 | 0.1926 | -4.7651 | 1.7783 |
| O22 | x | 36.3104 | 20.5691 | 17.0694 | -2.2736 | 7.4709 | 5.6100 |
| O22 | y | 8.6560 | 3.9704 | 2.7918 | -0.2401 | 0.3258 | 6.6724 |
| O22 | z | 7.2146 | 3.5187 | 9.5854 | 0.3704 | 8.6344 | -2.7094 |
| O23 | x | 13.8371 | 11.9712 | 7.3493 | -0.1270 | 1.4007 | -8.5028 |
| O23 | y | -22.3805 | -30.8027 | -13.3178 | 2.1749 | -3.4087 | 12.7050 |
| O23 | z | 2.9523 | 2.5065 | 5.1386 | -2.8208 | 2.9367 | -1.4065 |
| O24 | x | -12.7884 | -10.9287 | -6.6072 | 0.5425 | -1.9609 | 8.4617 |
| O24 | y | 22.9521 | 31.0018 | 14.4431 | -2.6371 | 4.2426 | -13.2123 |
| O24 | z | -3.5972 | -3.2240 | -5.6956 | 3.1950 | -3.1046 | 1.7931 |
| K1 | x | 0.1846 | 0.2491 | -0.3139 | -0.0604 | -0.2500 | -0.5087 |
| K1 | y | 2.6764 | 0.5531 | -1.5828 | -0.2908 | 1.4597 | 0.1987 |
| K1 | z | -0.1561 | -0.3881 | 0.0535 | 1.3719 | -0.0771 | -0.0778 |
| K2 | x | -0.1846 | -0.2491 | 0.3139 | -0.0604 | 0.2500 | -0.5087 |
| K2 | y | 2.6764 | 0.5531 | -1.5828 | 0.2908 | 1.4597 | -0.1987 |
| K2 | z | 0.1561 | 0.3881 | -0.0535 | 1.3719 | 0.0771 | -0.0778 |
| K3 | x | 0.0000 | 0.0000 | 0.0000 | 0.1019 | 0.0000 | 0.2228 |
| K3 | y | -2.6036 | -0.4264 | 1.5654 | 0.0000 | -1.5285 | 0.0000 |
| K3 | z | 0.0000 | 0.0000 | 0.0000 | -1.6504 | 0.0000 | -0.2641 |
| V1 | x | -16.7969 | -8.4253 | -6.7510 | -1.2436 | -4.5451 | -3.6811 |
| V1 | y | -12.3212 | -13.9140 | -8.0109 | 2.4276 | -2.0433 | 2.7570 |
| V1 | z | 3.0201 | 0.4091 | 4.5920 | 0.4196 | -4.3123 | -3.1619 |
| V2 | x | 19.2675 | 5.7702 | 5.4857 | 0.2885 | 5.6675 | -0.0442 |
| V2 | y | 8.7847 | 9.7867 | 1.5363 | 0.2441 | -1.0278 | 3.8464 |
| V2 | z | 2.2065 | 2.4772 | 2.2026 | -3.2176 | 6.2696 | 0.5819 |
| V3 | x | -19.2675 | -5.7702 | -5.4857 | 0.2885 | -5.6675 | -0.0442 |
| V3 | y | 8.7847 | 9.7867 | 1.5363 | -0.2441 | -1.0278 | -3.8464 |
| V3 | z | -2.2065 | -2.4772 | -2.2026 | -3.2176 | -6.2696 | 0.5819 |
| V4 | x | 24.8325 | 10.1268 | 10.5171 | -1.2614 | 7.2305 | -1.9252 |
| V4 | y | -10.7580 | -12.7643 | -7.5717 | -2.1301 | -3.0773 | -1.1871 |
| V4 | z | 1.5188 | -0.7155 | 6.0056 | -0.0132 | 9.5183 | -0.1987 |
| V5 | x | -24.8325 | -10.1268 | -10.5171 | -1.2614 | -7.2305 | -1.9252 |
| V5 | y | -10.7580 | -12.7643 | -7.5717 | 2.1301 | -3.0773 | 1.1871 |
| V5 | z | -1.5188 | 0.7155 | -6.0056 | -0.0132 | -9.5183 | -0.1987 |
| V6 | x | 23.3153 | 9.2099 | 8.5637 | 0.5306 | 6.3708 | 3.1286 |
| V6 | y | 11.9419 | 14.0066 | 7.5146 | -1.7485 | 2.9998 | 0.8822 |
| V6 | z | -1.1210 | 0.0676 | 3.4385 | -0.7594 | 8.9552 | 2.5605 |
| V7 | x | -23.3153 | -9.2099 | -8.5637 | 0.5306 | -6.3708 | 3.1286 |
| V7 | y | 11.9419 | 14.0066 | 7.5146 | 1.7485 | 2.9998 | -0.8822 |
| V7 | z | 1.1210 | -0.0676 | -3.4385 | -0.7594 | -8.9552 | 2.5605 |
| V8 | x | 16.7969 | 8.4253 | 6.7510 | -1.2436 | 4.5451 | -3.6811 |
| V8 | y | -12.3212 | -13.9140 | -8.0109 | -2.4276 | -2.0433 | -2.7570 |
| V8 | z | -3.0201 | -0.4091 | -4.5920 | 0.4196 | 4.3123 | -3.1619 |
| Rb1 | x | 0.0000 | 0.0000 | 0.0000 | -0.0740 | 0.0000 | 0.7074 |
| Rb1 | y | -1.9928 | -0.2267 | 2.1490 | 0.0000 | -1.1662 | 0.0000 |
| Rb1 | z | 0.0000 | 0.0000 | 0.0000 | -1.1388 | 0.0000 | -0.4843 |
| Ag1 | x | 1.4100 | -0.3118 | 1.1291 | -0.9328 | 1.2001 | -0.5966 |
| Ag1 | y | 3.7948 | -6.9189 | -0.6861 | -0.3770 | -2.6801 | -0.8597 |
| Ag1 | z | -0.1497 | -1.7862 | -0.2404 | 2.3422 | 0.5531 | 0.3580 |
| Ag2 | x | -1.4100 | 0.3118 | -1.1291 | -0.9328 | -1.2001 | -0.5966 |
| Ag2 | y | 3.7948 | -6.9189 | -0.6861 | 0.3770 | -2.6801 | 0.8597 |
| Ag2 | z | 0.1497 | 1.7862 | 0.2404 | 2.3422 | -0.5531 | 0.3580 |
| Ag3 | x | 0.0000 | 0.0000 | 0.0000 | 1.1014 | 0.0000 | 1.4813 |
| Ag3 | y | -2.0197 | 7.0576 | 0.4403 | 0.0000 | 2.4054 | 0.0000 |
| Ag3 | z | 0.0000 | 0.0000 | 0.0000 | -3.0463 | 0.0000 | 0.3483 |
| Au1 | x | 0.0000 | 0.0000 | 0.0000 | 1.1783 | 0.0000 | 7.1250 |
| Au1 | y | -1.3905 | -12.7616 | -1.1224 | 0.0000 | -0.3715 | 0.0000 |
| Au1 | z | 0.0000 | 0.0000 | 0.0000 | -5.2666 | 0.0000 | -2.0430 |

Summing over the atoms with a mode's eigenvector, over the roots of the masses, gives its Raman tensor, in Å²/√amu. A degenerate mode has one for each partner.

| cm⁻¹ | Symmetry | xx | yy | zz | yz | xz | xy |
| --- | --- | --- | --- | --- | --- | --- | --- |
| 30.8 | B | 0.000 | 0.000 | 0.000 | -0.061 | 0.000 | 0.124 |
| 33.1 | A | -0.234 | -0.361 | -0.040 | 0.000 | -0.256 | 0.000 |
| 39.4 | B | 0.000 | 0.000 | 0.000 | 0.095 | 0.000 | 0.061 |
| 41.0 | B | 0.000 | 0.000 | 0.000 | 0.096 | 0.000 | 0.084 |
| 46.0 | A | -0.009 | -0.120 | -0.138 | 0.000 | -0.181 | 0.000 |
| 52.4 | B | 0.000 | 0.000 | 0.000 | -0.133 | 0.000 | -0.015 |
| 55.6 | B | 0.000 | 0.000 | 0.000 | -0.083 | 0.000 | -0.168 |
| 60.7 | B | 0.000 | 0.000 | 0.000 | 0.187 | 0.000 | 0.293 |
| 62.5 | A | -0.140 | -0.131 | 0.062 | 0.000 | 0.296 | 0.000 |
| 63.5 | A | -0.036 | 0.271 | 0.222 | 0.000 | 0.195 | 0.000 |
| 68.3 | A | -0.174 | 0.495 | -0.289 | 0.000 | -0.232 | 0.000 |
| 70.3 | B | 0.000 | 0.000 | 0.000 | -0.458 | 0.000 | -0.099 |
| 72.7 | B | 0.000 | 0.000 | 0.000 | 0.052 | 0.000 | -0.198 |
| 76.1 | A | 0.531 | 0.595 | 0.586 | 0.000 | 0.400 | 0.000 |
| 77.9 | A | -0.668 | 0.502 | -0.461 | 0.000 | -0.338 | 0.000 |
| 80.5 | B | 0.000 | 0.000 | 0.000 | 0.124 | 0.000 | 0.471 |
| 80.7 | A | 0.061 | -0.445 | -0.095 | 0.000 | -0.092 | 0.000 |
| 91.0 | A | 0.003 | -0.857 | -0.117 | 0.000 | -0.094 | 0.000 |
| 91.5 | B | 0.000 | 0.000 | 0.000 | 0.055 | 0.000 | 0.197 |
| 94.2 | B | 0.000 | 0.000 | 0.000 | 0.080 | 0.000 | 0.002 |
| 101.9 | A | -0.006 | -0.189 | 0.026 | 0.000 | 0.023 | 0.000 |
| 105.4 | B | 0.000 | 0.000 | 0.000 | -0.218 | 0.000 | -0.388 |
| 114.0 | B | 0.000 | 0.000 | 0.000 | -0.062 | 0.000 | -0.297 |
| 115.4 | B | 0.000 | 0.000 | 0.000 | -0.253 | 0.000 | 0.354 |
| 116.9 | A | 0.509 | 0.572 | -0.284 | 0.000 | -0.795 | 0.000 |
| 121.4 | A | -0.736 | -1.183 | -0.402 | 0.000 | -0.212 | 0.000 |
| 127.7 | B | 0.000 | 0.000 | 0.000 | 0.029 | 0.000 | -0.233 |
| 132.9 | A | 0.263 | 0.042 | -0.180 | 0.000 | 0.114 | 0.000 |
| 132.9 | B | 0.000 | 0.000 | 0.000 | -0.190 | 0.000 | -0.415 |
| 141.1 | B | 0.000 | 0.000 | 0.000 | 0.377 | 0.000 | -0.382 |
| 142.8 | A | 0.537 | 1.399 | -0.821 | 0.000 | -1.000 | 0.000 |
| 147.8 | A | -0.344 | 0.509 | -0.400 | 0.000 | -0.011 | 0.000 |
| 149.3 | B | 0.000 | 0.000 | 0.000 | 0.092 | 0.000 | -0.452 |
| 156.5 | B | 0.000 | 0.000 | 0.000 | -0.416 | 0.000 | -0.956 |
| 160.9 | A | -0.117 | 0.308 | -0.740 | 0.000 | -0.731 | 0.000 |
| 165.2 | A | -0.286 | -1.030 | 0.731 | 0.000 | 0.297 | 0.000 |
| 166.3 | B | 0.000 | 0.000 | 0.000 | 0.233 | 0.000 | 0.702 |
| 168.4 | A | 0.397 | 0.459 | -1.061 | 0.000 | -0.483 | 0.000 |
| 171.4 | B | 0.000 | 0.000 | 0.000 | -1.009 | 0.000 | -1.229 |
| 173.0 | B | 0.000 | 0.000 | 0.000 | 0.219 | 0.000 | 0.588 |
| 174.4 | A | -0.468 | 0.229 | -0.668 | 0.000 | -0.711 | 0.000 |
| 181.8 | A | 0.914 | 0.475 | 0.560 | 0.000 | 0.420 | 0.000 |
| 191.6 | B | 0.000 | 0.000 | 0.000 | 0.099 | 0.000 | -0.187 |
| 193.7 | B | 0.000 | 0.000 | 0.000 | -0.133 | 0.000 | 1.034 |
| 193.9 | A | 0.643 | 0.609 | 0.393 | 0.000 | 0.373 | 0.000 |
| 197.4 | B | 0.000 | 0.000 | 0.000 | -0.066 | 0.000 | -0.316 |
| 197.7 | A | -0.311 | -0.644 | 0.068 | 0.000 | 0.083 | 0.000 |
| 207.6 | A | -0.130 | -0.992 | -0.388 | 0.000 | -0.334 | 0.000 |
| 210.8 | A | 0.722 | 0.223 | -0.277 | 0.000 | 0.641 | 0.000 |
| 214.1 | B | 0.000 | 0.000 | 0.000 | 0.132 | 0.000 | 0.501 |
| 215.6 | B | 0.000 | 0.000 | 0.000 | 0.507 | 0.000 | 0.182 |
| 218.4 | A | -0.470 | -0.032 | 0.032 | 0.000 | 0.064 | 0.000 |
| 225.6 | A | -0.559 | 0.272 | -0.019 | 0.000 | -1.162 | 0.000 |
| 226.9 | B | 0.000 | 0.000 | 0.000 | -1.020 | 0.000 | 1.723 |
| 230.1 | B | 0.000 | 0.000 | 0.000 | 1.142 | 0.000 | 1.307 |
| 230.7 | A | 0.770 | -0.374 | -3.174 | 0.000 | -4.236 | 0.000 |
| 235.3 | B | 0.000 | 0.000 | 0.000 | -1.069 | 0.000 | 0.731 |
| 239.3 | B | 0.000 | 0.000 | 0.000 | 0.227 | 0.000 | -2.289 |
| 241.4 | A | -0.357 | 2.403 | -0.524 | 0.000 | -1.193 | 0.000 |
| 250.8 | A | -0.796 | -1.418 | 0.480 | 0.000 | 0.617 | 0.000 |
| 255.4 | B | 0.000 | 0.000 | 0.000 | 0.729 | 0.000 | -0.294 |
| 272.7 | A | 0.257 | 1.134 | -0.697 | 0.000 | -0.739 | 0.000 |
| 274.3 | B | 0.000 | 0.000 | 0.000 | 0.108 | 0.000 | -0.427 |
| 282.6 | B | 0.000 | 0.000 | 0.000 | -0.219 | 0.000 | -1.032 |
| 286.9 | A | -0.771 | -0.631 | -0.194 | 0.000 | -0.377 | 0.000 |
| 288.4 | B | 0.000 | 0.000 | 0.000 | -0.244 | 0.000 | -0.510 |
| 301.3 | A | 0.526 | -1.922 | -1.041 | 0.000 | -0.209 | 0.000 |
| 310.9 | B | 0.000 | 0.000 | 0.000 | -0.004 | 0.000 | 0.275 |
| 321.7 | A | -0.923 | -0.497 | -0.193 | 0.000 | -0.050 | 0.000 |
| 324.2 | B | 0.000 | 0.000 | 0.000 | -0.970 | 0.000 | -0.375 |
| 330.6 | B | 0.000 | 0.000 | 0.000 | -0.245 | 0.000 | -0.273 |
| 331.9 | A | 1.261 | 0.379 | 0.547 | 0.000 | 0.614 | 0.000 |
| 339.4 | B | 0.000 | 0.000 | 0.000 | -1.357 | 0.000 | 3.267 |
| 346.4 | A | 0.416 | -1.092 | 0.922 | 0.000 | 0.318 | 0.000 |
| 350.2 | A | 1.496 | 0.330 | 0.285 | 0.000 | -0.407 | 0.000 |
| 350.9 | B | 0.000 | 0.000 | 0.000 | -0.385 | 0.000 | 0.918 |
| 353.7 | A | 0.822 | 0.201 | 0.678 | 0.000 | 0.151 | 0.000 |
| 355.6 | B | 0.000 | 0.000 | 0.000 | -0.501 | 0.000 | -0.070 |
| 361.0 | A | 0.055 | 0.439 | -0.240 | 0.000 | 0.324 | 0.000 |
| 364.8 | B | 0.000 | 0.000 | 0.000 | 0.793 | 0.000 | 2.889 |
| 373.9 | A | -7.536 | -4.372 | -3.651 | 0.000 | -0.869 | 0.000 |
| 376.4 | A | 0.616 | 0.315 | -0.085 | 0.000 | -0.293 | 0.000 |
| 378.8 | B | 0.000 | 0.000 | 0.000 | 0.105 | 0.000 | 0.686 |
| 481.9 | B | 0.000 | 0.000 | 0.000 | 0.093 | 0.000 | -2.121 |
| 498.1 | A | -2.609 | -2.757 | -1.560 | 0.000 | -0.288 | 0.000 |
| 510.9 | B | 0.000 | 0.000 | 0.000 | -0.026 | 0.000 | -0.925 |
| 519.7 | A | 0.113 | -0.009 | -0.122 | 0.000 | 0.081 | 0.000 |
| 530.3 | B | 0.000 | 0.000 | 0.000 | -0.259 | 0.000 | -0.044 |
| 533.2 | A | -6.142 | -3.767 | -2.868 | 0.000 | -0.340 | 0.000 |
| 540.7 | B | 0.000 | 0.000 | 0.000 | 0.276 | 0.000 | 0.781 |
| 540.9 | A | 0.206 | -0.305 | 0.256 | 0.000 | 0.488 | 0.000 |
| 544.6 | A | -2.012 | -1.069 | -1.246 | 0.000 | -0.080 | 0.000 |
| 560.5 | B | 0.000 | 0.000 | 0.000 | -1.117 | 0.000 | 0.004 |
| 671.8 | A | -0.643 | 1.434 | 2.235 | 0.000 | 5.566 | 0.000 |
| 672.9 | B | 0.000 | 0.000 | 0.000 | 0.715 | 0.000 | -0.189 |
| 751.1 | B | 0.000 | 0.000 | 0.000 | 0.010 | 0.000 | -0.622 |
| 761.0 | A | -1.949 | -0.830 | 0.716 | 0.000 | 0.851 | 0.000 |
| 793.8 | A | 2.180 | 2.779 | 1.459 | 0.000 | -0.183 | 0.000 |
| 807.6 | B | 0.000 | 0.000 | 0.000 | 0.256 | 0.000 | -2.378 |
| 819.1 | A | -1.285 | -2.043 | -1.799 | 0.000 | -0.126 | 0.000 |
| 826.4 | B | 0.000 | 0.000 | 0.000 | -0.264 | 0.000 | 4.216 |
| 836.5 | A | 3.914 | 3.177 | 6.015 | 0.000 | 2.210 | 0.000 |
| 839.2 | B | 0.000 | 0.000 | 0.000 | 0.316 | 0.000 | -2.994 |
| 907.4 | B | 0.000 | 0.000 | 0.000 | 1.326 | 0.000 | -4.467 |
| 908.0 | A | -6.283 | -1.552 | -3.882 | 0.000 | -2.786 | 0.000 |
| 911.3 | B | 0.000 | 0.000 | 0.000 | 1.269 | 0.000 | -1.307 |
| 915.0 | A | -2.337 | 5.964 | -0.323 | 0.000 | -2.155 | 0.000 |
| 924.3 | B | 0.000 | 0.000 | 0.000 | -1.289 | 0.000 | -9.009 |
| 926.1 | B | 0.000 | 0.000 | 0.000 | 0.875 | 0.000 | 3.479 |
| 926.4 | A | 0.812 | 1.357 | 1.437 | 0.000 | 0.934 | 0.000 |
| 932.1 | A | 6.378 | 8.495 | 3.528 | 0.000 | 0.603 | 0.000 |
| 936.8 | A | 8.333 | 8.339 | 5.307 | 0.000 | 2.522 | 0.000 |
| 942.5 | B | 0.000 | 0.000 | 0.000 | 0.278 | 0.000 | 0.856 |
| 944.8 | B | 0.000 | 0.000 | 0.000 | -0.608 | 0.000 | 2.193 |
| 948.7 | A | 21.853 | 17.776 | 10.279 | 0.000 | 3.459 | 0.000 |
| 965.1 | B | 0.000 | 0.000 | 0.000 | -0.495 | 0.000 | -0.096 |
| 982.2 | A | -17.152 | -9.997 | -9.590 | 0.000 | -5.271 | 0.000 |

## The lines of a powder

A powder sees only a tensor's mean a and its anisotropy γ, summed in squares over any partners. The activity, here for each primitive cell, is 45a² + 7γ², and the depolarisation ratio is 3γ²/(45a² + 4γ²), which is 0.75 unless the mode keeps the whole symmetry. For the strongest line, at 949 cm⁻¹ (A), a² = 276.7567 and γ² = 139.3019 Å⁴/amu, so 45a² + 7γ² = 13429.17. A line's area is the activity times (ν₀ − ν)⁴ (n + 1)/ν, where ν₀ is the laser's 18,797 cm⁻¹ and n is the mode's occupation, here 0.011 at 300 K. These modes include polar ones. Light that is sent straight back makes a wave along its own path, whose field mixes those modes and moves some of their scattering to other frequencies. So the waves were found for 300 directions, and each one's scattering was shared among the modes that it is made of, with a weight of 1/(1 + (Δ/15 cm⁻¹)⁴) for its distance Δ from each. That usually lowers a polar line's activity, and mixing can raise it. The depolarisation ratios are those of the plain tensors. For this line the activity that is seen becomes 10403.41. As the share of the light that is sent straight back, this line's is 1107 × 10⁻⁹ per cm and steradian.

| cm⁻¹ | Symmetry | a² | γ² | Activity (Å⁴/amu) | Activity seen | Depolarisation | Area (strongest = 100) | Kinetic energy and motion |
| --- | --- | --- | --- | --- | --- | --- | --- | --- |
| 30.8 | B | 0 | 0.0571 | 0.399 | 0.400 | 0.75 | 1.0 | Ag 45%, O 21% |
| 33.1 | A | 0.0448 | 0.276 | 3.95 | 3.95 | 0.27 | 8.9 | Ag 61%, O 21% |
| 39.4 | B | 0 | 0.0382 | 0.268 | 0.242 | 0.75 | 0.4 | Ag 35%, O 21% |
| 41.0 | B | 0 | 0.0487 | 0.341 | 0.364 | 0.75 | 0.5 | Rb 44%, O 21%, V 17% |
| 46.0 | A | 0.0080 | 0.113 | 1.15 | 1.20 | 0.42 | 1.4 | Ag 29%, O 21%, K 19% |
| 52.4 | B | 0 | 0.0538 | 0.377 | 0.539 | 0.75 | 0.5 | K 37%, O 26%, Ag 17% |
| 55.6 | B | 0 | 0.106 | 0.739 | 0.665 | 0.75 | 0.6 | Ag 33%, O 23%, Au 23% |
| 60.7 | B | 0 | 0.362 | 2.54 | 2.32 | 0.75 | 1.7 | O 32%, Ag 28%, V 23% |
| 62.5 | A | 0.0048 | 0.301 | 2.33 | 2.27 | 0.64 | 1.5 | Ag 32%, Au 24%, O 17% |
| 63.5 | A | 0.0231 | 0.196 | 2.41 | 2.56 | 0.32 | 1.7 | Ag 67%, O 19% |
| 68.3 | A | 0.0001 | 0.699 | 4.90 | 4.87 | 0.75 | 2.8 | O 32%, V 29%, K 18% |
| 70.3 | B | 0 | 0.658 | 4.61 | 4.63 | 0.75 | 2.5 | Au 37%, Ag 25%, O 17% |
| 72.7 | B | 0 | 0.126 | 0.883 | 1.25 | 0.75 | 0.6 | Ag 56% |
| 76.1 | A | 0.326 | 0.483 | 18.0 | 19.7 | 0.09 | 9.3 | V 45%, O 40% |
| 77.9 | A | 0.0436 | 1.51 | 12.5 | 10.7 | 0.57 | 4.8 | O 27%, Ag 26%, Rb 22% |
| 80.5 | B | 0 | 0.711 | 4.97 | 4.21 | 0.75 | 1.8 | Ag 63% |
| 80.7 | A | 0.0255 | 0.226 | 2.73 | 3.36 | 0.33 | 1.4 | Ag 31%, O 29%, V 21% |
| 91.0 | A | 0.105 | 0.677 | 9.46 | 9.53 | 0.27 | 3.2 | O 25%, K 24%, V 20% |
| 91.5 | B | 0 | 0.126 | 0.883 | 0.847 | 0.75 | 0.3 | Rb 37%, O 18%, K 18% |
| 94.2 | B | 0 | 0.0191 | 0.134 | 0.134 | 0.75 | 0.0 | Rb 28%, Ag 20%, O 18% |
| 101.9 | A | 0.0032 | 0.0421 | 0.438 | 0.434 | 0.40 | 0.1 | O 45%, V 21%, Ag 18% |
| 105.4 | B | 0 | 0.594 | 4.16 | 4.03 | 0.75 | 1.0 | O 34%, K 32% |
| 114.0 | B | 0 | 0.276 | 1.93 | 1.57 | 0.75 | 0.4 | K 36%, O 29%, V 18% |
| 115.4 | B | 0 | 0.567 | 3.97 | 5.19 | 0.75 | 1.1 | K 48%, O 18%, V 16% |
| 116.9 | A | 0.0707 | 2.58 | 21.2 | 20.8 | 0.57 | 4.5 | O 53%, K 35% |
| 121.4 | A | 0.598 | 0.595 | 31.1 | 31.1 | 0.06 | 6.3 | O 48%, V 30% |
| 127.7 | B | 0 | 0.165 | 1.15 | 0.972 | 0.75 | 0.2 | O 49%, K 25%, V 19% |
| 132.9 | A | 0.0017 | 0.186 | 1.38 | 1.86 | 0.68 | 0.3 | O 57%, K 15% |
| 132.9 | B | 0 | 0.624 | 4.37 | 4.09 | 0.75 | 0.7 | O 54%, K 28% |
| 141.1 | B | 0 | 0.863 | 6.04 | 5.39 | 0.75 | 0.8 | O 45%, K 24% |
| 142.8 | A | 0.138 | 6.75 | 53.5 | 53.4 | 0.61 | 8.1 | O 65%, K 18% |
| 147.8 | A | 0.0062 | 0.779 | 5.73 | 6.73 | 0.69 | 1.0 | K 33%, O 29%, Rb 16% |
| 149.3 | B | 0 | 0.639 | 4.47 | 5.27 | 0.75 | 0.7 | K 40%, O 29% |
| 156.5 | B | 0 | 3.26 | 22.8 | 24.3 | 0.75 | 3.2 | O 45%, V 22% |
| 160.9 | A | 0.0335 | 2.44 | 18.6 | 21.2 | 0.65 | 2.6 | O 46%, K 30%, V 15% |
| 165.2 | A | 0.0381 | 2.61 | 20.0 | 23.7 | 0.64 | 2.8 | O 45%, V 19%, K 17% |
| 166.3 | B | 0 | 1.64 | 11.5 | 11.5 | 0.75 | 1.4 | O 52%, V 20% |
| 168.4 | A | 0.0046 | 2.92 | 20.7 | 18.1 | 0.74 | 2.1 | O 51%, V 24%, K 17% |
| 171.4 | B | 0 | 7.58 | 53.1 | 36.8 | 0.75 | 4.1 | O 45%, K 25%, V 23% |
| 173.0 | B | 0 | 1.18 | 8.27 | 14.9 | 0.75 | 1.6 | O 56%, K 20% |
| 174.4 | A | 0.0915 | 2.18 | 19.4 | 19.8 | 0.51 | 2.1 | O 54%, K 24% |
| 181.8 | A | 0.422 | 0.691 | 23.8 | 24.7 | 0.10 | 2.5 | O 63%, K 18% |
| 191.6 | B | 0 | 0.134 | 0.940 | 1.44 | 0.75 | 0.1 | O 72% |
| 193.7 | B | 0 | 3.26 | 22.8 | 20.6 | 0.75 | 1.9 | O 60%, V 19% |
| 193.9 | A | 0.301 | 0.473 | 16.8 | 16.7 | 0.09 | 1.5 | O 62%, V 22% |
| 197.4 | B | 0 | 0.312 | 2.19 | 2.20 | 0.75 | 0.2 | O 60%, V 27% |
| 197.7 | A | 0.0874 | 0.401 | 6.74 | 6.78 | 0.22 | 0.6 | O 63%, K 16% |
| 207.6 | A | 0.253 | 0.922 | 17.8 | 17.8 | 0.18 | 1.4 | O 73%, V 18% |
| 210.8 | A | 0.0495 | 1.98 | 16.1 | 16.0 | 0.59 | 1.3 | O 70%, K 16% |
| 214.1 | B | 0 | 0.806 | 5.64 | 5.48 | 0.75 | 0.4 | O 65%, V 27% |
| 215.6 | B | 0 | 0.870 | 6.09 | 6.52 | 0.75 | 0.5 | O 56%, V 34% |
| 218.4 | A | 0.0245 | 0.236 | 2.76 | 3.26 | 0.35 | 0.2 | O 66%, V 28% |
| 225.6 | A | 0.0104 | 4.58 | 32.5 | 31.4 | 0.73 | 2.2 | O 69%, V 19% |
| 226.9 | B | 0 | 12.0 | 84.2 | 83.4 | 0.75 | 5.9 | O 76%, V 17% |
| 230.1 | B | 0 | 9.04 | 63.3 | 59.8 | 0.75 | 4.1 | O 69%, V 24% |
| 230.7 | A | 0.858 | 66.2 | 502 | 510 | 0.65 | 34.9 | O 87% |
| 235.3 | B | 0 | 5.03 | 35.2 | 32.9 | 0.75 | 2.2 | O 78%, V 17% |
| 239.3 | B | 0 | 15.9 | 111 | 108 | 0.75 | 7.0 | O 75%, V 19% |
| 241.4 | A | 0.257 | 12.4 | 98.2 | 99.7 | 0.61 | 6.3 | O 69%, V 28% |
| 250.8 | A | 0.334 | 3.95 | 42.7 | 41.5 | 0.38 | 2.5 | O 57%, V 35% |
| 255.4 | B | 0 | 1.85 | 13.0 | 12.7 | 0.75 | 0.7 | O 91% |
| 272.7 | A | 0.0535 | 4.16 | 31.5 | 31.5 | 0.66 | 1.7 | O 83%, V 17% |
| 274.3 | B | 0 | 0.582 | 4.07 | 4.08 | 0.75 | 0.2 | O 82%, V 16% |
| 282.6 | B | 0 | 3.34 | 23.4 | 23.4 | 0.75 | 1.2 | O 85% |
| 286.9 | A | 0.283 | 0.697 | 17.6 | 17.6 | 0.13 | 0.9 | O 89% |
| 288.4 | B | 0 | 0.959 | 6.72 | 6.67 | 0.75 | 0.3 | O 89% |
| 301.3 | A | 0.660 | 4.74 | 62.9 | 63.2 | 0.29 | 2.9 | O 84%, V 16% |
| 310.9 | B | 0 | 0.226 | 1.58 | 1.80 | 0.75 | 0.1 | O 79%, V 20% |
| 321.7 | A | 0.289 | 0.411 | 15.9 | 17.8 | 0.08 | 0.7 | O 80%, V 19% |
| 324.2 | B | 0 | 3.25 | 22.7 | 22.9 | 0.75 | 0.9 | O 93% |
| 330.6 | B | 0 | 0.403 | 2.82 | 2.65 | 0.75 | 0.1 | O 83%, V 17% |
| 331.9 | A | 0.531 | 1.79 | 36.4 | 33.6 | 0.17 | 1.3 | O 84%, V 16% |
| 339.4 | B | 0 | 37.5 | 263 | 263 | 0.75 | 9.9 | O 90% |
| 346.4 | A | 0.0068 | 3.60 | 25.5 | 25.5 | 0.73 | 0.9 | O 83%, V 17% |
| 350.2 | A | 0.495 | 1.91 | 35.7 | 34.4 | 0.19 | 1.2 | O 94% |
| 350.9 | B | 0 | 2.97 | 20.8 | 21.6 | 0.75 | 0.8 | O 93% |
| 353.7 | A | 0.321 | 0.386 | 17.2 | 16.6 | 0.07 | 0.6 | O 90% |
| 355.6 | B | 0 | 0.768 | 5.38 | 6.93 | 0.75 | 0.2 | O 80%, V 20% |
| 361.0 | A | 0.0072 | 0.664 | 4.97 | 5.46 | 0.67 | 0.2 | O 79%, V 20% |
| 364.8 | B | 0 | 26.9 | 188 | 188 | 0.75 | 6.4 | O 86% |
| 373.9 | A | 26.9 | 15.1 | 1316 | 1274 | 0.04 | 41.9 | O 91% |
| 376.4 | A | 0.0796 | 0.630 | 7.99 | 44.3 | 0.31 | 1.4 | O 86% |
| 378.8 | B | 0 | 1.44 | 10.1 | 14.4 | 0.75 | 0.5 | O 90% |
| 481.9 | B | 0 | 13.5 | 94.7 | 95.5 | 0.75 | 2.2 | O 73%, V 24% |
| 498.1 | A | 5.33 | 1.53 | 251 | 255 | 0.02 | 5.6 | O 82%, V 18% |
| 510.9 | B | 0 | 2.57 | 18.0 | 14.6 | 0.75 | 0.3 | O 64%, V 34% |
| 519.7 | A | 0 | 0.0611 | 0.429 | 0.439 | 0.74 | 0.0 | O 51%, V 49% |
| 530.3 | B | 0 | 0.207 | 1.45 | 2.45 | 0.75 | 0.0 | O 54%, V 45% |
| 533.2 | A | 18.1 | 8.93 | 879 | 875 | 0.03 | 17.6 | O 69%, V 31% |
| 540.7 | B | 0 | 2.06 | 14.4 | 16.0 | 0.75 | 0.3 | O 71%, V 23% |
| 540.9 | A | 0.0028 | 1.00 | 7.15 | 9.73 | 0.73 | 0.2 | O 59%, V 41% |
| 544.6 | A | 2.08 | 0.773 | 99.0 | 94.8 | 0.02 | 1.9 | V 55%, O 45% |
| 560.5 | B | 0 | 3.74 | 26.2 | 26.1 | 0.75 | 0.5 | V 65%, O 35% |
| 671.8 | A | 1.02 | 99.6 | 743 | 742 | 0.67 | 11.0 | O 79%, V 21%; stretches V–O |
| 672.9 | B | 0 | 1.64 | 11.5 | 4.94 | 0.75 | 0.1 | O 80%, V 20%; stretches V–O |
| 751.1 | B | 0 | 1.16 | 8.12 | 11.1 | 0.75 | 0.1 | O 74%, V 26%; stretches V–O |
| 761.0 | A | 0.473 | 7.55 | 74.1 | 67.9 | 0.44 | 0.9 | O 77%, V 23%; stretches V–O |
| 793.8 | A | 4.58 | 1.41 | 216 | 161 | 0.02 | 1.9 | O 72%, V 28%; stretches V–O |
| 807.6 | B | 0 | 17.2 | 120 | 196 | 0.75 | 2.3 | O 73%, V 27%; stretches V–O |
| 819.1 | A | 2.92 | 0.497 | 135 | 189 | 0.01 | 2.2 | O 78%, V 22%; stretches V–O |
| 826.4 | B | 0 | 53.5 | 375 | 353 | 0.75 | 4.0 | O 78%, V 22%; stretches V–O |
| 836.5 | A | 19.1 | 21.2 | 1007 | 659 | 0.07 | 7.4 | O 83%, V 17%; stretches V–O |
| 839.2 | B | 0 | 27.2 | 190 | 244 | 0.75 | 2.7 | O 82%, V 18%; stretches V–O |
| 907.4 | B | 0 | 65.1 | 456 | 445 | 0.75 | 4.5 | O 78%, V 22%; stretches V–O |
| 908.0 | A | 15.3 | 40.1 | 967 | 992 | 0.14 | 10.1 | O 77%, V 23%; stretches V–O |
| 911.3 | B | 0 | 9.96 | 69.7 | 118 | 0.75 | 1.2 | O 71%, V 29%; stretches V–O |
| 915.0 | A | 1.21 | 70.2 | 546 | 531 | 0.63 | 5.3 | O 73%, V 27%; stretches V–O |
| 924.3 | B | 0 | 248 | 1739 | 1688 | 0.75 | 16.8 | O 78%, V 22%; stretches V–O |
| 926.1 | B | 0 | 38.6 | 270 | 323 | 0.75 | 3.2 | O 70%, V 30%; stretches V–O |
| 926.4 | A | 1.45 | 2.96 | 85.8 | 657 | 0.12 | 6.5 | O 79%, V 21%; stretches V–O |
| 932.1 | A | 37.6 | 19.7 | 1831 | 1250 | 0.03 | 12.3 | O 70%, V 30%; stretches V–O |
| 936.8 | A | 53.7 | 28.3 | 2613 | 1944 | 0.03 | 19.0 | O 79%, V 21%; stretches V–O |
| 942.5 | B | 0 | 2.43 | 17.0 | 1445 | 0.75 | 14.0 | O 76%, V 24%; stretches V–O |
| 944.8 | B | 0 | 15.5 | 109 | 888 | 0.75 | 8.6 | O 82%, V 18%; stretches V–O |
| 948.7 | A | 277 | 139 | 13429 | 10403 | 0.03 | 100.0 | O 79%, V 21%; stretches V–O |
| 965.1 | B | 0 | 0.762 | 5.33 | 843 | 0.75 | 7.9 | O 75%, V 25%; stretches V–O |
| 982.2 | A | 150 | 138 | 7712 | 5817 | 0.06 | 53.5 | O 76%, V 24%; stretches V–O |

The Raman tensors are static ones, which hold for a laser well below the crystal's electronic transitions. On its k-mesh, r²SCAN+rVV10 gives a gap of 2.00 eV and a smallest direct gap of 2.01 eV. The r²SCAN run for the field gives a gap of 2.01 eV on its own mesh. HSE06 gives 3.18 eV, on the mesh of its run in a field. The laser's 2.33 eV lies within the range of these gaps, so the light may be absorbed, and the scattering may be resonant or nearly so.

These gaps are only a guide to where absorption starts, since semilocal functionals tend to make gaps too small, a k-mesh can miss the band edges, and excitons are left out. The modes' frequencies and symmetries don't depend on the laser, but the strengths are those of scattering far from resonance, and a spectrum measured with this laser may have different ones.

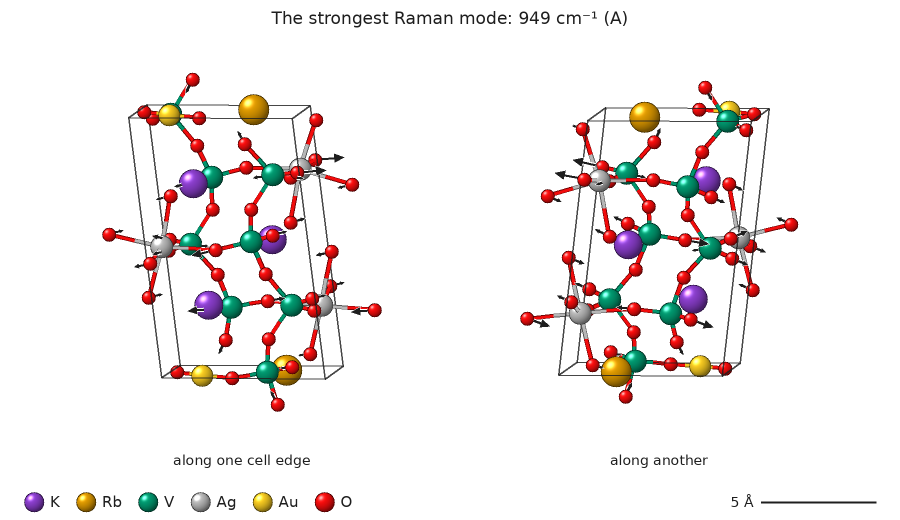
The strongest Raman mode of ordering F1-1 (C2), at 949 cm⁻¹ (A). Its kinetic energy and motion: O 79%, V 21%; stretches V–O. The arrows give the atoms' displacements, much enlarged and seen along two edges of the cell. Those under 15% of the largest are left out.

With each line a Lorentzian of 6 cm⁻¹, an assumed width, the spectrum's peaks are as follows, in % of the tallest.

| cm⁻¹ | Height |
| --- | --- |
| 33 | 9.3 |
| 46 | 2.6 |
| 63 | 5.9 |
| 76 | 14.5 |
| 91 | 4.5 |
| 106 | 2.2 |
| 117 | 7.5 |
| 121 | 8.0 |
| 133 | 2.7 |
| 143 | 9.2 |
| 157 | 5.4 |
| 172 | 8.6 |
| 182 | 4.0 |
| 194 | 4.5 |
| 211 | 3.7 |
| 230 | 40.4 |
| 240 | 15.7 |
| 250 | 4.7 |
| 273 | 2.4 |
| 283 | 2.0 |
| 286 | 1.9 |
| 301 | 3.1 |
| 324 | 2.2 |
| 340 | 10.2 |
| 350 | 4.1 |
| 366 | 10.5 |
| 374 | 40.2 |
| 482 | 2.3 |
| 498 | 5.4 |
| 511 | 0.9 |
| 533 | 16.5 |
| 544 | 3.1 |
| 560 | 0.8 |
| 672 | 10.3 |
| 752 | 0.3 |
| 761 | 0.9 |
| 794 | 2.1 |
| 808 | 2.7 |
| 820 | 3.1 |
| 826 | 4.9 |
| 837 | 8.9 |
| 908 | 16.4 |
| 915 | 11.2 |
| 925 | 28.0 |
| 937 | 32.1 |
| 948 | 100.0 |
| 965 | 12.6 |
| 982 | 50.5 |

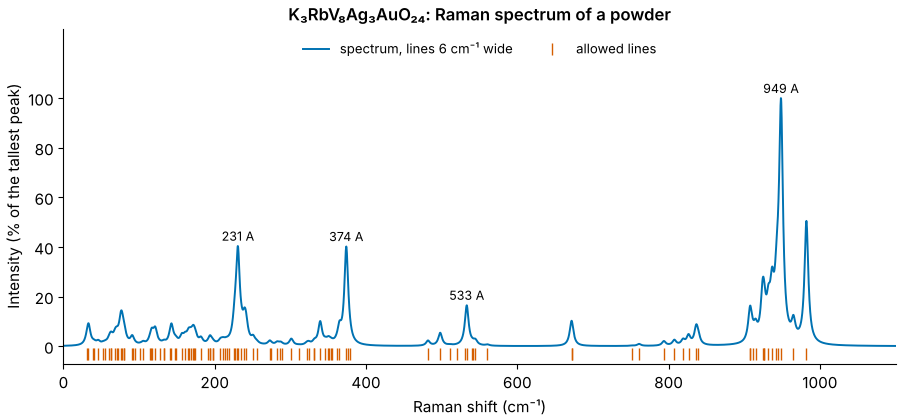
The Stokes Raman spectrum of a powder of ordering F1-1 (C2), for a laser at 532 nm and 300 K, with resonance left out, with an assumed width of 6 cm⁻¹. The ticks mark every real line that symmetry allows.

## Error bars

The program's bound of 0.927 Å² is 2% of the largest slope, 38.6 Å². An area goes as a slope's square, so the strongest lines' areas are within about 5%, and weak lines' less well.

The error bars are numerical, and rounded up. They leave out the functional's own error, which is usually the larger, and all effects of temperature.

```
Our DFT code, r²SCAN, the Raman tensors by third-order perturbation theory: 40 atoms (C2 at rest), 3×3×2 k-points, 500 eV, 3.7 min on one NVIDIA GB200 GPU
```

## Limits

The polarisability is the static one. Widths are assumed, and overtones and longitudinal lines are left out.
